# The electronic structure of Na4Tl2Zn12Ag3Hg3Au36, state by state (part 1 of 3)

The nominal charges in Na4Tl2Zn12Ag3Hg3Au36 are Na +1, Tl +1, Zn +2, Ag +1, Hg +1 and Au -1. A search with a learned interatomic potential found its low states, of which a few were chosen to stand for the rest. The states were relaxed in DFT (VASP 6.6.1, r²SCAN+rVV10, PAW, a cutoff of 600 eV, no spin-orbit coupling and no U), keeping their symmetry. They were picked by the potential's energies, as the lowest states of the close polymorphs and of some unlike ones, with samples of the orderings, so some low states are left out. The relaxations used a coarser k-mesh than the final energies and bands. Spins started parallel, and the later steps and final energies were run without spin, so other magnetic orders weren't tried here. A structure is given by its space group, its conventional cell in Å and degrees, and one atom of each site, with its Wyckoff position and fractional coordinates. Wave vectors and meshes refer to the primitive cell that was calculated, which isn't always the one printed. An atom's neighbours are those within 1.2 times the distance of its nearest, with each distance scaled by the two atoms' covalent radii, and any within the sum of those radii.

F1-1, one ordering of polymorph F1, has 60 atoms in the cell that was calculated.
Its relaxation, from the learned potential's structure, with the volume in Å³/atom, the pressure in GPa, the largest force in eV/Å and the energy in meV/atom above the last step's:
16.703 +2.83 0.204 +6.89
16.861 +1.63 0.117 +2.76
17.002 +0.72 0.054 +0.62
17.121 +0.04 0.020 +0.01
17.121 -0.04 0.093 +0.96
17.121 -0.02 0.014 +0.01
17.118 +0.12 0.027 0.00
17.128 -0.05 0.006 0.00
The relaxation didn't finish. Its last structure:
P1; a 9.659, b 10.586, c 10.607, α 84.0, β 74.6, γ 80.0
Na 0.363 0.175 0.017
Na 0.304 0.153 0.650
Na 0.967 0.491 0.324
Na 0.637 0.822 0.983
Tl 0.531 0.007 0.184
Tl 0.195 0.340 0.848
Zn 0.698 0.368 0.862
Zn 0.967 0.966 0.808
Zn 0.867 0.199 0.028
Zn 0.803 0.131 0.637
Zn 0.364 0.700 0.531
Zn 0.635 0.304 0.474
Zn 0.530 0.531 0.695
Zn 0.470 0.470 0.305
Zn 0.037 0.035 0.194
Zn 0.301 0.634 0.142
Zn 0.197 0.866 0.362
Zn 0.137 0.796 0.973
Ag 0.025 0.514 0.680
Ag 0.864 0.677 0.515
Ag 0.699 0.839 0.352
Hg 0.133 0.328 0.493
Hg 0.800 0.660 0.158
Hg 0.468 0.990 0.818
Au 0.582 0.278 0.103
Au 0.087 0.050 0.565
Au 0.920 0.224 0.401
Au 0.752 0.108 0.271
Au 0.699 0.099 0.899
Au 0.962 0.232 0.765
Au 0.440 0.223 0.378
Au 0.224 0.117 0.296
Au 0.538 0.266 0.733
Au 0.134 0.064 0.933
Au 0.273 0.387 0.211
Au 0.394 0.945 0.461
Au 0.242 0.609 0.769
Au 0.753 0.389 0.232
Au 0.587 0.561 0.062
Au 0.415 0.442 0.940
Au 0.367 0.434 0.564
Au 0.638 0.569 0.435
Au 0.107 0.552 0.048
Au 0.891 0.451 0.958
Au 0.196 0.599 0.404
Au 0.803 0.406 0.600
Au 0.939 0.719 0.878
Au 0.058 0.283 0.130
Au 0.911 0.939 0.435
Au 0.422 0.719 0.894
Au 0.253 0.887 0.730
Au 0.076 0.774 0.604
Au 0.028 0.761 0.239
Au 0.297 0.896 0.100
Au 0.773 0.885 0.709
Au 0.566 0.777 0.620
Au 0.873 0.930 0.068
Au 0.466 0.731 0.271
Au 0.606 0.054 0.540
Au 0.729 0.615 0.788
Na has 9 Au at 2.89–3.21 Å; Tl has 9 Au at 2.93–3.20 Å; Zn has 9 Au at 2.63–3.00 Å; Ag has 9 Au at 2.84–3.21 Å; Hg has 9 Au at 2.90–3.16 Å; Au–Au contacts of 2.83–3.15 Å.
By those neighbours, the Na polyhedra share edges with one another and form isolated groups; no two Tl share an anion; the Zn polyhedra share edges and faces with one another and form sheets; the Ag polyhedra share faces with one another and form isolated groups; no two Hg share an anion. All the bonds between cations and anions together form a three-dimensional network.

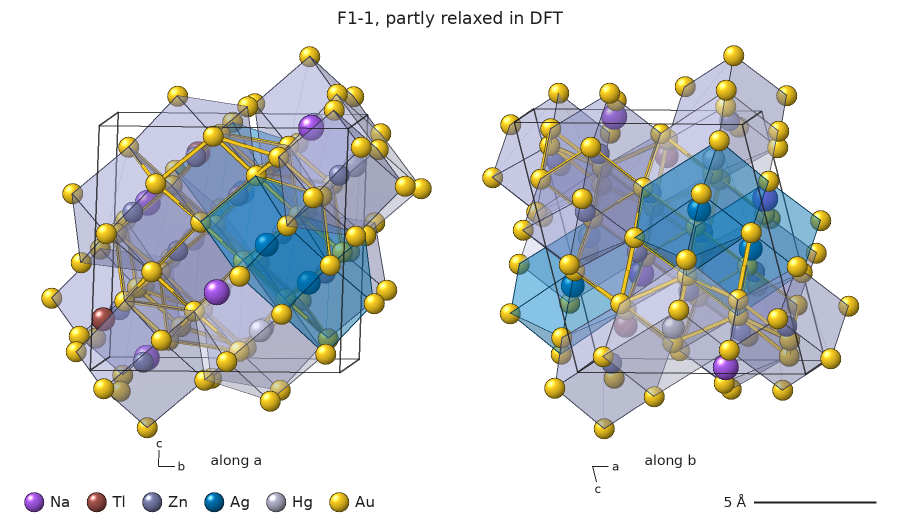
F1-1, partly relaxed in DFT, seen along a (left) and along b (right), with its conventional cell outlined. Polyhedra are drawn round Zn, Ag and Hg, and the bonds of Na and Tl are left out.

Volume 17.13 Å³/atom. Energy 0.0 meV/atom above DFT's lowest, where the learned potential had 0.0 above its own lowest of these.
On the final k-mesh, 4×3×4, the largest force is 0.095 eV/Å.
It is a metal, with 0.245 states per eV and atom at the Fermi level, whose weight in the atoms' spheres is 39% Au d, 20% Au p, 14% Au s, 7% Zn p and 4% Zn s.
The relaxation and the bands in r²SCAN+rVV10 took 20736 s on 16 CPU cores (AMD EPYC), not counting earlier runs of it.
The bands nearest the Fermi level, in eV from it:
Γ: -0.76 -0.70 -0.45 -0.37 -0.28 -0.23 -0.07 -0.05 0.01 0.48 0.58 0.66 0.79 0.87 0.93 1.03
X: -0.57 -0.46 -0.41 -0.20 -0.01 0.17 0.23 0.35 0.42 0.46 0.51 0.63 0.73 1.24 1.33 1.41
Y: -0.67 -0.59 -0.48 -0.30 -0.28 -0.07 -0.02 0.27 0.53 0.73 0.74 0.84 1.06 1.11 1.40 1.45
Z: -0.69 -0.51 -0.41 -0.36 -0.21 -0.14 0.08 0.30 0.37 0.53 0.62 0.75 0.80 0.87 0.92 1.04
R: -1.07 -0.86 -0.82 -0.60 -0.51 -0.19 -0.17 0.09 0.26 0.40 0.42 0.79 0.90 0.98 1.07 1.18
T: -0.85 -0.72 -0.57 -0.45 -0.38 -0.35 -0.30 -0.19 -0.15 0.03 0.05 0.42 0.54 0.73 0.97 1.07
U: -0.84 -0.75 -0.58 -0.44 -0.37 -0.26 -0.22 0.12 0.24 0.29 0.33 0.85 0.89 1.00 1.17 1.28
V: -0.73 -0.72 -0.60 -0.50 -0.32 -0.14 0.07 0.14 0.25 0.34 0.71 0.91 1.06 1.18 1.39 1.62
0.2 of the way from Γ to X: -0.64 -0.62 -0.47 -0.45 -0.38 -0.25 -0.05 0.03 0.23 0.33 0.58 0.69 0.78 0.83 0.91 1.08
0.4 of the way from Γ to X: -0.78 -0.63 -0.54 -0.33 -0.21 -0.06 -0.03 0.09 0.31 0.39 0.56 0.66 0.81 0.94 1.06 1.11
0.6 of the way from Γ to X: -0.71 -0.63 -0.50 -0.38 -0.23 0.03 0.13 0.33 0.41 0.48 0.66 0.73 0.82 0.95 1.17 1.21
0.8 of the way from Γ to X: -0.66 -0.51 -0.39 -0.30 -0.03 0.07 0.18 0.25 0.41 0.53 0.71 0.75 0.89 1.04 1.17 1.20
0.2 of the way from Y to Γ: -0.66 -0.57 -0.42 -0.32 -0.21 -0.12 0.18 0.24 0.45 0.59 0.69 0.79 1.06 1.14 1.22 1.30
0.4 of the way from Y to Γ: -0.61 -0.56 -0.44 -0.22 -0.14 -0.09 0.07 0.28 0.41 0.51 0.62 0.67 0.82 0.89 1.08 1.22
0.6 of the way from Y to Γ: -0.60 -0.50 -0.43 -0.32 -0.20 -0.14 0.06 0.18 0.24 0.39 0.49 0.54 0.71 0.87 1.01 1.13
0.8 of the way from Y to Γ: -0.63 -0.51 -0.50 -0.34 -0.26 -0.22 -0.09 0.05 0.18 0.29 0.42 0.63 0.77 0.87 0.99 1.11
0.2 of the way from Γ to Z: -0.63 -0.59 -0.49 -0.36 -0.28 -0.17 -0.12 -0.01 0.08 0.36 0.41 0.51 0.69 0.87 0.94 1.00
0.4 of the way from Γ to Z: -0.66 -0.58 -0.50 -0.45 -0.36 -0.25 0.00 0.13 0.18 0.23 0.45 0.49 0.59 0.94 1.05 1.14
0.6 of the way from Γ to Z: -0.64 -0.57 -0.53 -0.49 -0.33 -0.23 -0.10 0.24 0.37 0.50 0.60 0.67 0.73 0.95 1.01 1.12
0.8 of the way from Γ to Z: -0.62 -0.52 -0.46 -0.42 -0.28 -0.14 0.07 0.29 0.44 0.56 0.61 0.72 0.81 0.89 0.98 1.06
0.2 of the way from R to Γ: -0.89 -0.61 -0.57 -0.48 -0.38 -0.24 -0.06 0.01 0.12 0.20 0.72 0.76 0.79 0.95 1.04 1.27
0.4 of the way from R to Γ: -0.98 -0.77 -0.66 -0.53 -0.20 -0.12 -0.10 0.27 0.43 0.53 0.66 0.70 0.76 0.94 1.10 1.35
0.6 of the way from R to Γ: -0.87 -0.73 -0.53 -0.42 -0.27 -0.22 -0.06 0.09 0.21 0.52 0.61 0.79 1.01 1.23 1.31 1.40
0.8 of the way from R to Γ: -0.68 -0.63 -0.53 -0.48 -0.41 -0.29 0.01 0.17 0.31 0.40 0.49 0.63 0.80 0.86 1.10 1.18
0.2 of the way from Γ to T: -0.65 -0.55 -0.46 -0.38 -0.27 -0.17 -0.06 0.12 0.26 0.35 0.43 0.58 0.66 0.73 0.93 0.99
0.4 of the way from Γ to T: -0.60 -0.54 -0.39 -0.32 -0.23 -0.20 -0.02 0.06 0.11 0.26 0.40 0.50 0.73 0.79 0.91 0.99
0.6 of the way from Γ to T: -0.72 -0.57 -0.48 -0.27 -0.23 -0.18 -0.13 -0.09 0.14 0.26 0.36 0.47 0.66 0.73 0.93 0.96
0.8 of the way from Γ to T: -0.82 -0.73 -0.70 -0.58 -0.26 -0.23 -0.08 -0.03 0.02 0.13 0.22 0.33 0.60 0.74 0.81 0.93
0.2 of the way from U to Γ: -0.79 -0.69 -0.59 -0.44 -0.35 -0.25 0.00 0.06 0.28 0.50 0.59 0.72 0.79 1.04 1.08 1.25
0.4 of the way from U to Γ: -0.84 -0.64 -0.57 -0.48 -0.31 -0.20 -0.01 0.28 0.35 0.44 0.59 0.70 0.79 1.03 1.08 1.27
0.6 of the way from U to Γ: -0.70 -0.63 -0.59 -0.56 -0.31 -0.18 -0.12 0.11 0.27 0.44 0.54 0.60 0.73 0.83 0.90 1.17
0.8 of the way from U to Γ: -0.70 -0.65 -0.57 -0.54 -0.46 -0.17 0.00 0.14 0.23 0.35 0.47 0.57 0.68 0.73 0.88 0.91
0.2 of the way from Γ to V: -0.66 -0.59 -0.47 -0.37 -0.30 -0.21 -0.14 0.14 0.21 0.37 0.62 0.69 0.89 0.99 1.09 1.20
0.4 of the way from Γ to V: -0.82 -0.66 -0.59 -0.24 -0.13 -0.04 0.12 0.34 0.52 0.59 0.85 0.93 1.03 1.10 1.18 1.37
0.6 of the way from Γ to V: -0.87 -0.64 -0.59 -0.29 -0.14 0.08 0.19 0.55 0.70 0.89 0.95 1.08 1.12 1.22 1.32 1.32
0.8 of the way from Γ to V: -0.90 -0.69 -0.49 -0.23 -0.11 -0.04 0.15 0.29 0.40 0.46 0.62 1.02 1.18 1.27 1.43 1.49
The density of states per eV and atom, smeared by 0.1 eV, against the energy in eV from the Fermi level. An orbital's share counts only what lies in the atoms' spheres. Energies with no states are left out. Columns: total, Zn d, Ag d, Au p, Au d, Hg d.
-8.0: 3.54 2.28 0.01 0.02 0.29 0.46
-7.8: 4.25 2.81 0.01 0.03 0.28 0.68
-7.6: 2.49 1.77 0.00 0.02 0.14 0.29
-7.4: 0.68 0.31 0.00 0.01 0.08 0.08
-7.2: 0.40 0.08 0.00 0.01 0.09 0.03
-7.0: 0.45 0.07 0.01 0.01 0.14 0.02
-6.8: 0.50 0.07 0.01 0.01 0.18 0.01
-6.6: 0.62 0.08 0.02 0.01 0.26 0.01
-6.4: 0.95 0.09 0.05 0.01 0.47 0.01
-6.2: 1.36 0.10 0.08 0.02 0.76 0.02
-6.0: 1.61 0.10 0.08 0.02 0.99 0.02
-5.8: 1.83 0.10 0.08 0.03 1.22 0.02
-5.6: 1.86 0.08 0.08 0.03 1.28 0.02
-5.4: 1.90 0.08 0.08 0.03 1.33 0.02
-5.2: 1.99 0.08 0.11 0.03 1.38 0.02
-5.0: 1.90 0.06 0.15 0.03 1.32 0.02
-4.8: 1.86 0.05 0.18 0.03 1.29 0.02
-4.6: 1.89 0.04 0.14 0.03 1.37 0.01
-4.4: 1.75 0.04 0.14 0.03 1.29 0.01
-4.2: 1.88 0.04 0.14 0.03 1.43 0.01
-4.0: 1.96 0.04 0.14 0.02 1.52 0.01
-3.8: 1.85 0.03 0.13 0.02 1.45 0.01
-3.6: 1.73 0.03 0.10 0.02 1.40 0.01
-3.4: 1.77 0.03 0.10 0.02 1.45 0.01
-3.2: 1.62 0.02 0.08 0.02 1.35 0.01
-3.0: 1.10 0.01 0.07 0.01 0.89 0.01
-2.8: 0.56 0.01 0.03 0.01 0.42 0.00
-2.6: 0.46 0.00 0.02 0.01 0.32 0.00
-2.4: 0.34 0.00 0.01 0.02 0.19 0.00
-2.2: 0.33 0.00 0.01 0.02 0.16 0.00
-2.0: 0.27 0.00 0.01 0.02 0.12 0.00
-1.8: 0.23 0.00 0.01 0.02 0.09 0.00
-1.6: 0.26 0.00 0.01 0.02 0.10 0.00
-1.4: 0.26 0.00 0.01 0.03 0.09 0.00
-1.2: 0.28 0.00 0.01 0.03 0.09 0.00
-1.0: 0.27 0.00 0.00 0.03 0.09 0.00
-0.8: 0.30 0.00 0.00 0.03 0.09 0.00
-0.6: 0.27 0.00 0.00 0.03 0.08 0.00
-0.4: 0.28 0.00 0.00 0.04 0.08 0.00
-0.2: 0.25 0.00 0.00 0.03 0.07 0.00
0.0: 0.25 0.00 0.00 0.03 0.06 0.00
0.2: 0.24 0.00 0.00 0.03 0.06 0.00
0.4: 0.23 0.00 0.00 0.03 0.05 0.00
0.6: 0.25 0.00 0.00 0.03 0.06 0.00
0.8: 0.24 0.00 0.00 0.03 0.05 0.00
1.0: 0.26 0.00 0.00 0.03 0.05 0.00
1.2: 0.27 0.00 0.00 0.04 0.05 0.00
1.4: 0.27 0.00 0.00 0.04 0.05 0.00
1.6: 0.28 0.00 0.00 0.04 0.05 0.00
1.8: 0.29 0.01 0.00 0.04 0.05 0.00
2.0: 0.27 0.00 0.00 0.04 0.05 0.00
2.2: 0.26 0.00 0.00 0.03 0.05 0.00
2.4: 0.27 0.00 0.00 0.04 0.04 0.00
2.6: 0.29 0.00 0.00 0.04 0.05 0.00
2.8: 0.28 0.00 0.00 0.04 0.05 0.00
3.0: 0.28 0.00 0.00 0.04 0.04 0.00
3.2: 0.32 0.01 0.00 0.04 0.05 0.00
3.4: 0.31 0.01 0.00 0.04 0.05 0.00
3.6: 0.29 0.00 0.00 0.04 0.04 0.00
3.8: 0.30 0.00 0.00 0.04 0.04 0.00
4.0: 0.32 0.01 0.00 0.04 0.04 0.00
4.2: 0.33 0.01 0.00 0.04 0.04 0.00
4.4: 0.31 0.00 0.00 0.04 0.04 0.00
4.6: 0.32 0.00 0.00 0.04 0.04 0.00
4.8: 0.31 0.00 0.00 0.04 0.04 0.00
5.0: 0.34 0.01 0.00 0.05 0.04 0.00
5.2: 0.36 0.01 0.00 0.05 0.04 0.00
5.4: 0.30 0.00 0.00 0.04 0.04 0.00
5.6: 0.32 0.01 0.00 0.05 0.04 0.00
5.8: 0.34 0.01 0.00 0.05 0.04 0.00
6.0: 0.30 0.01 0.00 0.04 0.03 0.00
6.2: 0.32 0.01 0.00 0.05 0.04 0.00
6.4: 0.35 0.01 0.00 0.05 0.04 0.00
6.6: 0.36 0.01 0.00 0.06 0.04 0.00
6.8: 0.39 0.01 0.00 0.06 0.04 0.00
7.0: 0.39 0.01 0.00 0.06 0.04 0.00
7.2: 0.36 0.01 0.00 0.06 0.04 0.00
7.4: 0.36 0.01 0.00 0.06 0.04 0.00
7.6: 0.36 0.01 0.00 0.06 0.04 0.00
7.8: 0.35 0.01 0.00 0.06 0.04 0.00
8.0: 0.37 0.01 0.00 0.06 0.04 0.00
8.2: 0.37 0.01 0.00 0.06 0.04 0.00
8.4: 0.39 0.01 0.00 0.07 0.04 0.00
8.6: 0.42 0.01 0.00 0.07 0.04 0.00
8.8: 0.42 0.01 0.00 0.07 0.04 0.00
9.0: 0.40 0.01 0.00 0.07 0.04 0.00
9.2: 0.44 0.01 0.00 0.07 0.04 0.00
9.4: 0.45 0.01 0.00 0.08 0.04 0.00
9.6: 0.43 0.01 0.00 0.07 0.04 0.00
9.8: 0.46 0.01 0.00 0.08 0.04 0.00
10.0: 0.48 0.01 0.00 0.08 0.04 0.00
10.2: 0.46 0.01 0.00 0.07 0.04 0.00
10.4: 0.47 0.01 0.00 0.08 0.04 0.00
10.6: 0.46 0.01 0.00 0.08 0.04 0.00
10.8: 0.48 0.01 0.00 0.08 0.04 0.00
11.0: 0.43 0.01 0.00 0.07 0.04 0.00
11.2: 0.47 0.01 0.00 0.08 0.04 0.00

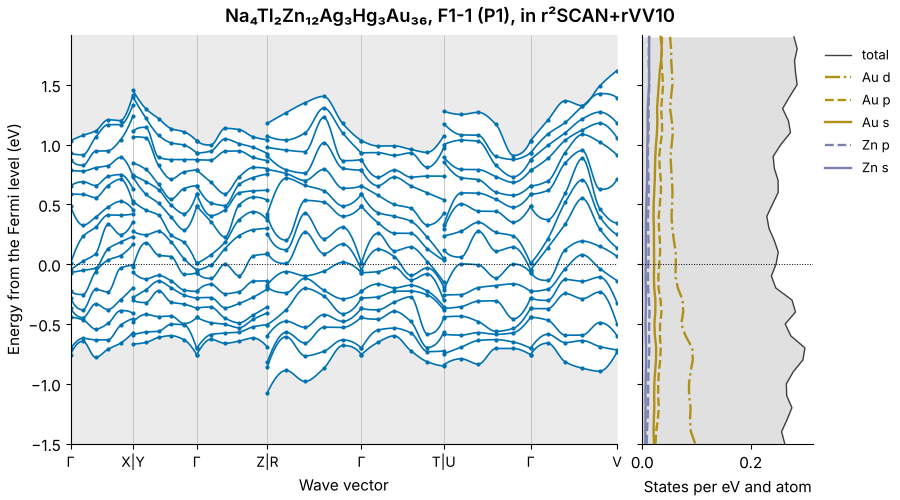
Bands and density of states of F1-1, in its cell of 60 atoms. It is a metal. Dots are calculated levels and lines join them in order of energy; only 16 bands round the Fermi level were kept, and any others lie in the grey areas.

F1-1029, an ordering of polymorph F1, has 60 atoms in the cell that was calculated.
Relaxed:
P1; a 9.652, b 10.531, c 10.680, α 84.2, β 74.6, γ 80.6
Na 0.699 0.342 0.846
Na 0.973 0.990 0.813
Na 0.034 0.012 0.190
Na 0.200 0.837 0.343
Tl 0.864 0.174 0.019
Tl 0.471 0.503 0.328
Zn 0.530 0.024 0.190
Zn 0.138 0.297 0.469
Zn 0.365 0.193 0.024
Zn 0.295 0.134 0.638
Zn 0.192 0.363 0.865
Zn 0.027 0.532 0.704
Zn 0.966 0.466 0.305
Zn 0.862 0.697 0.533
Zn 0.466 0.969 0.804
Zn 0.696 0.851 0.352
Zn 0.640 0.795 0.975
Zn 0.330 0.655 0.118
Ag 0.797 0.632 0.145
Ag 0.357 0.685 0.524
Ag 0.643 0.320 0.493
Hg 0.807 0.153 0.654
Hg 0.533 0.509 0.680
Hg 0.133 0.831 0.990
Au 0.552 0.274 0.127
Au 0.109 0.043 0.533
Au 0.941 0.213 0.378
Au 0.720 0.103 0.299
Au 0.631 0.064 0.931
Au 0.032 0.268 0.733
Au 0.424 0.230 0.404
Au 0.253 0.120 0.270
Au 0.464 0.240 0.765
Au 0.199 0.100 0.898
Au 0.257 0.410 0.234
Au 0.415 0.946 0.434
Au 0.227 0.612 0.790
Au 0.769 0.371 0.221
Au 0.603 0.542 0.037
Au 0.393 0.440 0.955
Au 0.296 0.405 0.605
Au 0.700 0.591 0.416
Au 0.103 0.568 0.069
Au 0.913 0.448 0.949
Au 0.128 0.568 0.444
Au 0.871 0.427 0.570
Au 0.928 0.727 0.892
Au 0.085 0.284 0.111
Au 0.887 0.940 0.456
Au 0.443 0.722 0.870
Au 0.271 0.887 0.707
Au 0.059 0.781 0.622
Au 0.971 0.734 0.275
Au 0.359 0.932 0.066
Au 0.752 0.887 0.732
Au 0.578 0.784 0.599
Au 0.804 0.902 0.099
Au 0.509 0.768 0.231
Au 0.582 0.062 0.569
Au 0.746 0.609 0.774
Na has 9 Au at 2.88–3.21 Å; Tl has 9 Au at 2.87–3.25 Å; Zn has 7 to 9 Au at 2.62–3.15 Å (uncounted ones from 3.21); Ag has 9 Au at 2.78–3.25 Å; Hg has 9 Au at 2.85–3.22 Å; Au–Au contacts of 2.80–3.14 Å.
By those neighbours, the Na polyhedra share edges and faces with one another and form chains; the Tl polyhedra share edges with one another and form isolated groups; the Zn polyhedra share corners, edges and faces with one another and form a three-dimensional network; the Ag polyhedra share edges with one another and form isolated groups; the Hg polyhedra share edges with one another and form isolated groups. All the bonds between cations and anions together form a three-dimensional network.
Volume 17.18 Å³/atom. Energy +9.7 meV/atom above DFT's lowest, where the learned potential had +8.2 above its own lowest of these.
On the final k-mesh, 4×3×4, the largest force is 0.070 eV/Å.
It is a metal, with 0.245 states per eV and atom at the Fermi level, whose weight in the atoms' spheres is 38% Au d, 20% Au p, 14% Au s, 7% Zn p and 4% Zn s.
The relaxation and the bands in r²SCAN+rVV10 took 27986 s on 16 CPU cores (AMD EPYC), not counting earlier runs of it.

F1-1230, an ordering of polymorph F1, has 60 atoms in the cell that was calculated.
The relaxation didn't finish. Its last structure:
P1; a 9.720, b 10.557, c 10.601, α 84.6, β 75.3, γ 79.7
Na 0.129 0.328 0.486
Na 0.031 0.511 0.688
Na 0.966 0.484 0.317
Na 0.699 0.835 0.351
Tl 0.358 0.174 0.006
Tl 0.801 0.651 0.148
Zn 0.500 0.009 0.210
Zn 0.698 0.364 0.863
Zn 0.978 0.964 0.799
Zn 0.859 0.198 0.032
Zn 0.811 0.133 0.634
Zn 0.367 0.702 0.521
Zn 0.636 0.302 0.468
Zn 0.534 0.531 0.700
Zn 0.462 0.474 0.315
Zn 0.027 0.028 0.203
Zn 0.298 0.641 0.145
Zn 0.143 0.800 0.972
Ag 0.190 0.350 0.848
Ag 0.629 0.845 0.006
Ag 0.199 0.874 0.362
Hg 0.300 0.169 0.656
Hg 0.872 0.668 0.518
Hg 0.489 0.978 0.809
Au 0.575 0.257 0.100
Au 0.093 0.061 0.561
Au 0.917 0.216 0.389
Au 0.731 0.093 0.266
Au 0.713 0.095 0.890
Au 0.970 0.237 0.768
Au 0.437 0.225 0.373
Au 0.221 0.131 0.289
Au 0.541 0.268 0.725
Au 0.122 0.066 0.940
Au 0.273 0.396 0.212
Au 0.406 0.950 0.462
Au 0.251 0.614 0.769
Au 0.744 0.379 0.230
Au 0.577 0.544 0.068
Au 0.411 0.440 0.931
Au 0.361 0.434 0.572
Au 0.633 0.562 0.441
Au 0.113 0.551 0.040
Au 0.894 0.443 0.955
Au 0.193 0.599 0.404
Au 0.803 0.395 0.600
Au 0.941 0.721 0.881
Au 0.053 0.284 0.123
Au 0.902 0.942 0.443
Au 0.427 0.720 0.903
Au 0.262 0.893 0.730
Au 0.082 0.776 0.612
Au 0.031 0.765 0.232
Au 0.313 0.906 0.093
Au 0.780 0.878 0.714
Au 0.566 0.770 0.623
Au 0.869 0.932 0.063
Au 0.477 0.739 0.260
Au 0.610 0.059 0.541
Au 0.725 0.616 0.806
Na has 9 Au at 2.83–3.25 Å; Tl has 9 Au at 2.84–3.34 Å; Zn has 7 to 9 Au at 2.59–3.11 Å; Ag has 9 Au at 2.77–3.31 Å; Hg has 8 or 9 Au at 2.81–3.27 Å; Au–Au contacts of 2.78–3.13 Å.
By those neighbours, the Na polyhedra share edges and faces with one another and form isolated groups; no two Tl share an anion; the Zn polyhedra share corners, edges and faces with one another and form a three-dimensional network; the Ag polyhedra share edges with one another and form isolated groups; the Hg polyhedra share edges and faces with one another and form isolated groups. All the bonds between cations and anions together form a three-dimensional network.
Volume 17.23 Å³/atom. Energy +14.2 meV/atom above DFT's lowest, where the learned potential had +11.3 above its own lowest of these.
On the final k-mesh, 4×4×3, the largest force is 0.082 eV/Å.
It is a metal, with 0.254 states per eV and atom at the Fermi level, whose weight in the atoms' spheres is 39% Au d, 20% Au p, 13% Au s, 7% Zn p and 4% Zn s.
The relaxation and the bands in r²SCAN+rVV10 took 38510 s on 16 CPU cores (AMD EPYC), not counting earlier runs of it.

F1-554, an ordering of polymorph F1, has 60 atoms in the cell that was calculated.
Its relaxation, from the learned potential's structure, with the volume in Å³/atom, the pressure in GPa, the largest force in eV/Å and the energy in meV/atom above the last step's:
16.768 +2.90 1.547 +76.76
16.763 +2.25 1.125 +40.32
16.791 +1.91 0.660 +15.38
16.925 +1.07 0.382 +4.44
17.103 +0.51 0.267 +0.92
17.103 +0.39 0.267 +0.92
17.151 +0.06 0.066 +0.01
17.166 +0.05 0.069 +0.05
17.168 +0.04 0.031 0.00
Relaxed:
P1; a 9.691, b 10.562, c 10.613, α 84.4, β 74.6, γ 80.0
Na 0.534 0.006 0.184
Na 0.300 0.160 0.648
Na 0.199 0.339 0.852
Na 0.637 0.824 0.987
Tl 0.034 0.502 0.675
Tl 0.471 0.995 0.815
Zn 0.699 0.370 0.861
Zn 0.968 0.966 0.810
Zn 0.866 0.200 0.026
Zn 0.801 0.132 0.637
Zn 0.361 0.700 0.532
Zn 0.633 0.299 0.471
Zn 0.530 0.533 0.698
Zn 0.472 0.464 0.304
Zn 0.031 0.033 0.199
Zn 0.304 0.636 0.135
Zn 0.198 0.862 0.364
Zn 0.137 0.796 0.974
Ag 0.144 0.316 0.480
Ag 0.858 0.681 0.516
Ag 0.695 0.845 0.350
Hg 0.356 0.176 0.027
Hg 0.797 0.665 0.158
Hg 0.970 0.492 0.330
Au 0.581 0.275 0.103
Au 0.085 0.055 0.565
Au 0.923 0.222 0.400
Au 0.747 0.112 0.268
Au 0.703 0.099 0.900
Au 0.966 0.231 0.765
Au 0.439 0.217 0.374
Au 0.227 0.108 0.297
Au 0.536 0.273 0.730
Au 0.131 0.066 0.936
Au 0.271 0.390 0.213
Au 0.396 0.946 0.458
Au 0.246 0.606 0.774
Au 0.755 0.389 0.234
Au 0.589 0.558 0.063
Au 0.413 0.442 0.941
Au 0.367 0.432 0.564
Au 0.631 0.571 0.436
Au 0.105 0.550 0.046
Au 0.892 0.447 0.960
Au 0.206 0.600 0.396
Au 0.797 0.404 0.598
Au 0.941 0.720 0.880
Au 0.056 0.280 0.127
Au 0.909 0.941 0.436
Au 0.423 0.723 0.895
Au 0.251 0.889 0.729
Au 0.077 0.776 0.602
Au 0.029 0.763 0.238
Au 0.296 0.895 0.107
Au 0.778 0.884 0.709
Au 0.562 0.778 0.620
Au 0.868 0.931 0.071
Au 0.470 0.734 0.269
Au 0.607 0.053 0.536
Au 0.727 0.618 0.790
Na has 9 Au at 2.88–3.22 Å; Tl has 9 Au at 2.95–3.29 Å; Zn has 9 Au at 2.64–2.99 Å; Ag has 9 Au at 2.83–3.26 Å; Hg has 9 Au at 2.88–3.33 Å; Au–Au contacts of 2.83–3.12 Å.
By those neighbours, the Na polyhedra share edges and faces with one another and form isolated groups; no two Tl share an anion; the Zn polyhedra share edges and faces with one another and form sheets; the Ag polyhedra share edges and faces with one another and form isolated groups; the Hg polyhedra share edges and faces with one another and form isolated groups. All the bonds between cations and anions together form a three-dimensional network.

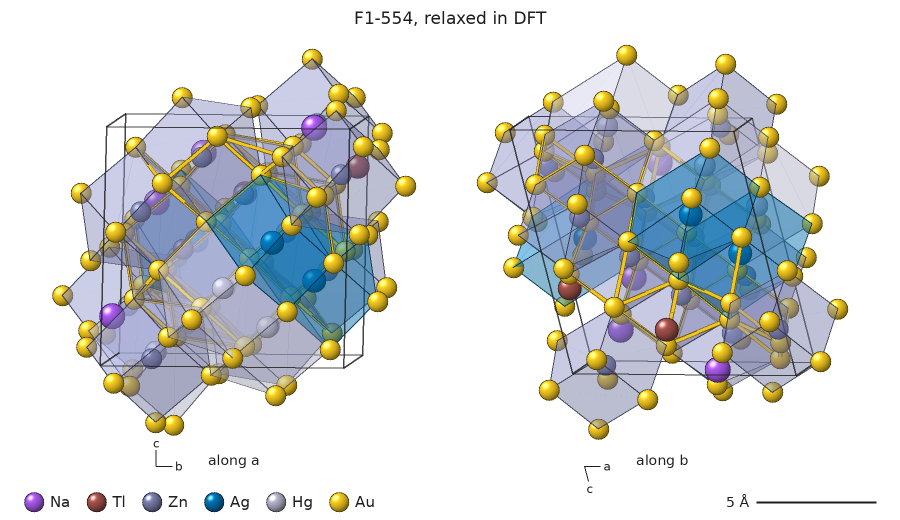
F1-554, relaxed in DFT, seen along a (left) and along b (right), with its conventional cell outlined. Polyhedra are drawn round Zn, Ag and Hg, and the bonds of Na and Tl are left out.

Volume 17.17 Å³/atom. Energy +5.7 meV/atom above DFT's lowest, where the learned potential had +3.3 above its own lowest of these.
On the final k-mesh, 4×3×4, the largest force is 0.076 eV/Å.
It is a metal, with 0.242 states per eV and atom at the Fermi level, whose weight in the atoms' spheres is 39% Au d, 20% Au p, 14% Au s, 7% Zn p and 4% Zn s.
The relaxation and the bands in r²SCAN+rVV10 took 23186 s on 16 CPU cores (AMD EPYC), not counting earlier runs of it.
The density of states per eV and atom, smeared by 0.1 eV, against the energy in eV from the Fermi level. An orbital's share counts only what lies in the atoms' spheres. Energies with no states are left out. Columns: total, Ag d, Hg d, Zn d, Au p, Au d.
-8.0: 3.41 0.01 0.39 2.24 0.02 0.28
-7.8: 4.01 0.01 0.43 2.85 0.03 0.28
-7.6: 2.69 0.01 0.34 1.89 0.02 0.16
-7.4: 0.74 0.00 0.11 0.35 0.01 0.08
-7.2: 0.37 0.00 0.03 0.08 0.01 0.09
-7.0: 0.39 0.00 0.02 0.06 0.01 0.11
-6.8: 0.54 0.01 0.03 0.07 0.01 0.19
-6.6: 0.63 0.02 0.02 0.08 0.01 0.26
-6.4: 0.85 0.04 0.01 0.08 0.01 0.42
-6.2: 1.32 0.07 0.02 0.10 0.02 0.73
-6.0: 1.56 0.08 0.02 0.10 0.02 0.96
-5.8: 1.85 0.09 0.02 0.10 0.02 1.23
-5.6: 1.94 0.09 0.02 0.09 0.03 1.32
-5.4: 1.96 0.10 0.02 0.09 0.03 1.36
-5.2: 1.97 0.12 0.02 0.08 0.03 1.36
-5.0: 1.87 0.15 0.02 0.06 0.03 1.29
-4.8: 1.84 0.17 0.02 0.05 0.03 1.28
-4.6: 1.89 0.14 0.01 0.04 0.03 1.37
-4.4: 1.79 0.15 0.01 0.04 0.03 1.32
-4.2: 1.89 0.15 0.01 0.04 0.03 1.42
-4.0: 1.97 0.14 0.01 0.04 0.03 1.52
-3.8: 1.88 0.13 0.01 0.04 0.02 1.47
-3.6: 1.74 0.10 0.01 0.03 0.02 1.39
-3.4: 1.73 0.07 0.01 0.03 0.02 1.44
-3.2: 1.64 0.07 0.01 0.02 0.02 1.37
-3.0: 1.15 0.07 0.01 0.01 0.01 0.94
-2.8: 0.56 0.03 0.00 0.01 0.01 0.42
-2.6: 0.46 0.01 0.00 0.00 0.01 0.32
-2.4: 0.35 0.01 0.00 0.00 0.02 0.20
-2.2: 0.33 0.01 0.00 0.00 0.02 0.17
-2.0: 0.28 0.01 0.00 0.00 0.02 0.12
-1.8: 0.23 0.01 0.00 0.00 0.02 0.10
-1.6: 0.26 0.01 0.00 0.00 0.02 0.10
-1.4: 0.27 0.01 0.00 0.00 0.03 0.09
-1.2: 0.26 0.01 0.00 0.00 0.03 0.09
-1.0: 0.26 0.00 0.00 0.00 0.03 0.09
-0.8: 0.29 0.00 0.00 0.00 0.03 0.09
-0.6: 0.29 0.00 0.00 0.00 0.04 0.08
-0.4: 0.28 0.00 0.00 0.00 0.03 0.08
-0.2: 0.25 0.00 0.00 0.00 0.03 0.07
0.0: 0.24 0.00 0.00 0.00 0.03 0.06
0.2: 0.23 0.00 0.00 0.00 0.03 0.06
0.4: 0.23 0.00 0.00 0.00 0.03 0.05
0.6: 0.26 0.00 0.00 0.00 0.04 0.06
0.8: 0.25 0.00 0.00 0.00 0.03 0.05
1.0: 0.25 0.00 0.00 0.00 0.03 0.05
1.2: 0.25 0.00 0.00 0.00 0.03 0.05
1.4: 0.28 0.00 0.00 0.00 0.04 0.05
1.6: 0.26 0.00 0.00 0.00 0.03 0.05
1.8: 0.29 0.00 0.00 0.01 0.04 0.05
2.0: 0.28 0.00 0.00 0.00 0.04 0.05
2.2: 0.28 0.00 0.00 0.00 0.04 0.05
2.4: 0.27 0.00 0.00 0.00 0.04 0.05
2.6: 0.26 0.00 0.00 0.00 0.04 0.04
2.8: 0.29 0.00 0.00 0.00 0.04 0.05
3.0: 0.30 0.00 0.00 0.00 0.04 0.05
3.2: 0.31 0.00 0.00 0.01 0.04 0.05
3.4: 0.30 0.00 0.00 0.00 0.04 0.04
3.6: 0.31 0.00 0.00 0.00 0.04 0.05
3.8: 0.30 0.00 0.00 0.00 0.04 0.04
4.0: 0.30 0.00 0.00 0.00 0.04 0.04
4.2: 0.35 0.00 0.00 0.01 0.05 0.05
4.4: 0.32 0.00 0.00 0.00 0.04 0.04
4.6: 0.32 0.00 0.00 0.01 0.04 0.04
4.8: 0.34 0.00 0.00 0.01 0.05 0.04
5.0: 0.33 0.00 0.00 0.01 0.05 0.04
5.2: 0.32 0.00 0.00 0.01 0.04 0.04
5.4: 0.33 0.00 0.00 0.01 0.05 0.04
5.6: 0.31 0.00 0.00 0.01 0.05 0.04
5.8: 0.31 0.00 0.00 0.01 0.05 0.04
6.0: 0.32 0.00 0.00 0.01 0.05 0.04
6.2: 0.32 0.00 0.00 0.01 0.05 0.04
6.4: 0.36 0.00 0.00 0.01 0.06 0.04
6.6: 0.36 0.00 0.00 0.01 0.06 0.04

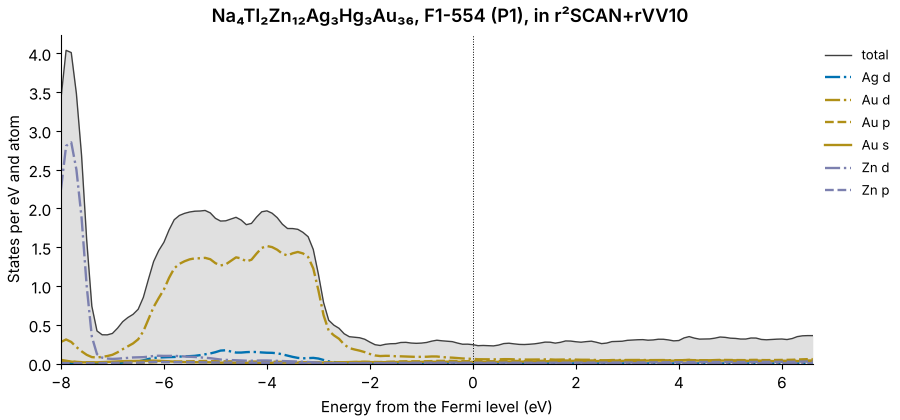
Density of states of F1-554, smeared by 0.1 eV. It is a metal. No bands along a path were calculated for this cell of 60 atoms.

F1-SQS, a special quasirandom structure of polymorph F1, has 60 atoms in the cell that was calculated.
Relaxed:
P1; a 9.348, b 10.665, c 11.121, α 82.2, β 71.7, γ 83.5
Na 0.152 0.302 0.476
Na 0.712 0.356 0.850
Na 0.850 0.705 0.519
Na 0.694 0.849 0.360
Tl 0.552 0.521 0.697
Tl 0.623 0.803 0.998
Zn 0.523 0.017 0.194
Zn 0.373 0.160 0.023
Zn 0.962 0.002 0.833
Zn 0.812 0.160 0.610
Zn 0.020 0.498 0.676
Zn 0.946 0.513 0.310
Zn 0.390 0.712 0.544
Zn 0.479 0.978 0.817
Zn 0.035 0.030 0.169
Zn 0.308 0.637 0.169
Zn 0.178 0.846 0.380
Zn 0.128 0.828 0.001
Ag 0.879 0.195 0.999
Ag 0.791 0.658 0.158
Ag 0.459 0.463 0.306
Hg 0.309 0.131 0.639
Hg 0.201 0.328 0.815
Hg 0.612 0.310 0.487
Au 0.556 0.267 0.111
Au 0.077 0.016 0.581
Au 0.933 0.257 0.351
Au 0.745 0.113 0.260
Au 0.662 0.077 0.927
Au 0.984 0.237 0.726
Au 0.444 0.198 0.372
Au 0.222 0.112 0.280
Au 0.516 0.223 0.761
Au 0.190 0.064 0.923
Au 0.228 0.400 0.221
Au 0.384 0.946 0.447
Au 0.226 0.594 0.792
Au 0.774 0.390 0.190
Au 0.592 0.533 0.044
Au 0.385 0.410 0.954
Au 0.329 0.469 0.567
Au 0.648 0.576 0.413
Au 0.103 0.579 0.061
Au 0.925 0.473 0.938
Au 0.149 0.585 0.414
Au 0.853 0.417 0.555
Au 0.951 0.751 0.889
Au 0.095 0.276 0.087
Au 0.923 0.985 0.413
Au 0.392 0.700 0.925
Au 0.243 0.871 0.752
Au 0.086 0.741 0.619
Au 0.020 0.768 0.247
Au 0.315 0.905 0.119
Au 0.793 0.912 0.710
Au 0.554 0.794 0.670
Au 0.837 0.927 0.085
Au 0.462 0.742 0.288
Au 0.618 0.036 0.547
Au 0.767 0.633 0.788
Na has 9 Au at 2.74–3.28 Å; Tl has 9 Au at 2.89–3.26 Å; Zn has 7 to 9 Au at 2.58–3.03 Å; Ag has 9 Au at 2.77–3.21 Å; Hg has 8 Au at 2.77–3.21 Å; Au–Au contacts of 2.76–3.14 Å.
By those neighbours, the Na polyhedra share edges and faces with one another and form isolated groups; the Tl polyhedra share edges with one another and form isolated groups; the Zn polyhedra share corners, edges and faces with one another and form a three-dimensional network; the Ag polyhedra share corners, edges and faces with one another and form chains; the Hg polyhedra share edges and faces with one another and form isolated groups. All the bonds between cations and anions together form a three-dimensional network.
Volume 17.33 Å³/atom. Energy +40.5 meV/atom above DFT's lowest, where the learned potential had +34.6 above its own lowest of these.
On the final k-mesh, 4×3×3, the largest force is 0.072 eV/Å.
It is a metal, with 0.263 states per eV and atom at the Fermi level, whose weight in the atoms' spheres is 38% Au d, 20% Au p, 14% Au s, 7% Zn p and 5% Zn s.
The relaxation and the bands in r²SCAN+rVV10 took 18538 s on 16 CPU cores (AMD EPYC), not counting earlier runs of it.

F2-1, one ordering of polymorph F2, has 60 atoms in the cell that was calculated.
Its relaxation, from the learned potential's structure, with the volume in Å³/atom, the pressure in GPa, the largest force in eV/Å and the energy in meV/atom above the last step's:
16.693 +2.85 0.208 +7.10
16.852 +1.63 0.131 +2.93
16.973 +0.83 0.056 +0.77
17.095 +0.06 0.022 +0.01
17.107 -0.05 0.028 0.00
The relaxation didn't finish. Its last structure:
P1; a 9.664, b 10.576, c 10.596, α 84.0, β 74.6, γ 80.0
Na 0.384 0.573 0.239
Na 0.116 0.922 0.269
Na 0.719 0.238 0.577
Na 0.057 0.899 0.910
Tl 0.947 0.090 0.104
Tl 0.282 0.757 0.440
Zn 0.281 0.277 0.952
Zn 0.051 0.385 0.398
Zn 0.449 0.115 0.119
Zn 0.220 0.217 0.561
Zn 0.616 0.946 0.284
Zn 0.385 0.053 0.730
Zn 0.785 0.783 0.451
Zn 0.557 0.881 0.895
Zn 0.947 0.616 0.617
Zn 0.720 0.716 0.064
Zn 0.116 0.449 0.787
Zn 0.888 0.547 0.228
Ag 0.448 0.589 0.608
Ag 0.777 0.261 0.937
Ag 0.357 0.797 0.801
Hg 0.550 0.410 0.411
Hg 0.885 0.074 0.748
Hg 0.616 0.425 0.771
Au 0.050 0.648 0.354
Au 0.289 0.007 0.988
Au 0.173 0.471 0.150
Au 0.166 0.191 0.195
Au 0.858 0.303 0.303
Au 0.479 0.363 0.048
Au 0.216 0.481 0.527
Au 0.447 0.846 0.156
Au 0.336 0.309 0.319
Au 0.332 0.027 0.359
Au 0.024 0.135 0.466
Au 0.642 0.199 0.214
Au 0.386 0.317 0.692
Au 0.622 0.681 0.324
Au 0.505 0.138 0.486
Au 0.498 0.857 0.532
Au 0.192 0.970 0.636
Au 0.808 0.031 0.385
Au 0.553 0.151 0.859
Au 0.781 0.513 0.492
Au 0.668 0.973 0.657
Au 0.660 0.692 0.694
Au 0.219 0.738 0.075
Au 0.974 0.868 0.550
Au 0.716 0.980 0.023
Au 0.950 0.347 0.659
Au 0.840 0.799 0.821
Au 0.830 0.525 0.862
Au 0.521 0.639 0.970
Au 0.145 0.695 0.716
Au 0.888 0.814 0.189
Au 0.117 0.180 0.821
Au 0.008 0.638 0.988
Au 0.994 0.358 0.025
Au 0.690 0.470 0.133
Au 0.314 0.528 0.879
Na has 9 or 10 Au at 2.85–3.19 Å; Tl has 9 Au at 2.92–3.21 Å; Zn has 8 or 9 Au at 2.62–2.99 Å; Ag has 8 or 9 Au at 2.85–3.19 Å; Hg has 9 Au at 2.89–3.12 Å; Au–Au contacts of 2.85–3.14 Å.
By those neighbours, the Na polyhedra share corners, edges and faces with one another and form isolated groups; no two Tl share an anion; the Zn polyhedra share edges and faces with one another and form sheets; the Ag polyhedra share faces with one another and form isolated groups; the Hg polyhedra share edges with one another and form isolated groups. All the bonds between cations and anions together form a three-dimensional network.

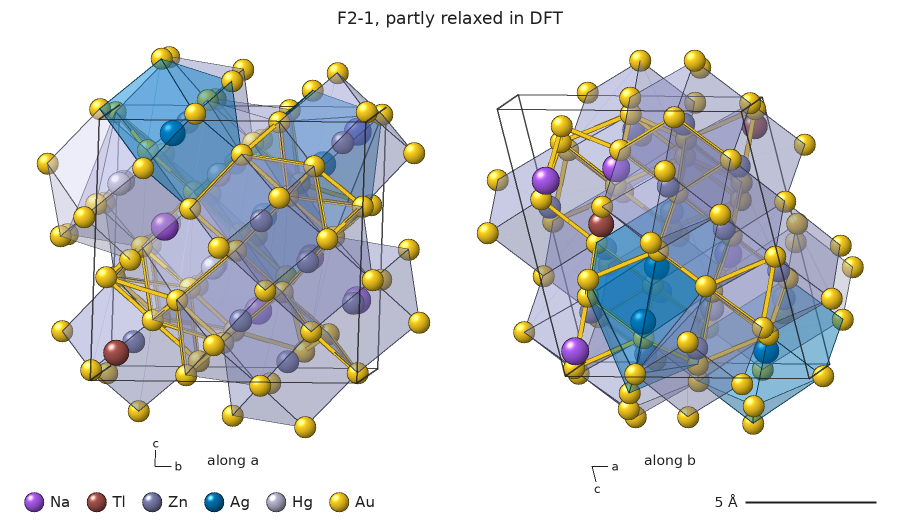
F2-1, partly relaxed in DFT, seen along a (left) and along b (right), with its conventional cell outlined. Polyhedra are drawn round Zn, Ag and Hg, and the bonds of Na and Tl are left out.

Volume 17.11 Å³/atom. Energy +2.2 meV/atom above DFT's lowest, where the learned potential had +1.7 above its own lowest of these.
On the final k-mesh, 4×3×4, the largest force is 0.084 eV/Å.
It is a metal, with 0.249 states per eV and atom at the Fermi level, whose weight in the atoms' spheres is 39% Au d, 20% Au p, 14% Au s, 7% Zn p and 4% Zn s.
The relaxation and the bands in r²SCAN+rVV10 took 18453 s on 16 CPU cores (AMD EPYC), not counting earlier runs of it.
The density of states per eV and atom, smeared by 0.1 eV, against the energy in eV from the Fermi level. An orbital's share counts only what lies in the atoms' spheres. Energies with no states are left out. Columns: total, Zn d, Ag d, Au p, Au d, Hg d.
-8.0: 3.67 2.30 0.01 0.02 0.30 0.54
-7.8: 4.11 2.80 0.01 0.03 0.27 0.58
-7.6: 2.40 1.74 0.01 0.02 0.14 0.25
-7.4: 0.65 0.30 0.00 0.01 0.08 0.07
-7.2: 0.45 0.09 0.01 0.01 0.11 0.03
-7.0: 0.40 0.06 0.01 0.01 0.12 0.02
-6.8: 0.51 0.07 0.01 0.01 0.19 0.01
-6.6: 0.63 0.08 0.02 0.01 0.27 0.01
-6.4: 0.82 0.08 0.03 0.01 0.41 0.01
-6.2: 1.35 0.10 0.06 0.02 0.76 0.02
-6.0: 1.67 0.10 0.09 0.02 1.02 0.02
-5.8: 1.89 0.10 0.10 0.03 1.24 0.03
-5.6: 1.89 0.09 0.10 0.03 1.27 0.02
-5.4: 1.99 0.09 0.11 0.03 1.36 0.03
-5.2: 2.02 0.08 0.14 0.03 1.38 0.02
-5.0: 1.87 0.06 0.16 0.03 1.28 0.02
-4.8: 1.78 0.05 0.15 0.03 1.25 0.01
-4.6: 1.87 0.04 0.14 0.03 1.36 0.01
-4.4: 1.79 0.04 0.15 0.03 1.32 0.01
-4.2: 1.88 0.04 0.14 0.03 1.42 0.01
-4.0: 1.98 0.04 0.14 0.02 1.53 0.02
-3.8: 1.90 0.04 0.12 0.02 1.50 0.01
-3.6: 1.77 0.03 0.08 0.02 1.45 0.01
-3.4: 1.73 0.02 0.07 0.02 1.44 0.01
-3.2: 1.54 0.02 0.06 0.02 1.29 0.01
-3.0: 1.02 0.01 0.05 0.01 0.83 0.01
-2.8: 0.59 0.01 0.02 0.01 0.46 0.00
-2.6: 0.46 0.00 0.01 0.01 0.32 0.00
-2.4: 0.34 0.00 0.01 0.02 0.20 0.00
-2.2: 0.33 0.00 0.01 0.02 0.16 0.00
-2.0: 0.28 0.00 0.01 0.02 0.13 0.00
-1.8: 0.23 0.00 0.01 0.02 0.09 0.00
-1.6: 0.26 0.00 0.01 0.02 0.10 0.00
-1.4: 0.25 0.00 0.01 0.03 0.09 0.00
-1.2: 0.28 0.00 0.01 0.03 0.09 0.00
-1.0: 0.28 0.00 0.00 0.03 0.09 0.00
-0.8: 0.30 0.00 0.00 0.03 0.10 0.00
-0.6: 0.27 0.00 0.00 0.03 0.08 0.00
-0.4: 0.28 0.00 0.00 0.03 0.07 0.00
-0.2: 0.24 0.00 0.00 0.03 0.06 0.00
0.0: 0.25 0.00 0.00 0.03 0.06 0.00
0.2: 0.25 0.00 0.00 0.03 0.06 0.00
0.4: 0.23 0.00 0.00 0.03 0.05 0.00
0.6: 0.24 0.00 0.00 0.03 0.05 0.00
0.8: 0.25 0.00 0.00 0.03 0.05 0.00
1.0: 0.25 0.00 0.00 0.03 0.05 0.00
1.2: 0.28 0.00 0.00 0.04 0.06 0.00
1.4: 0.27 0.00 0.00 0.04 0.05 0.00
1.6: 0.29 0.00 0.00 0.04 0.06 0.00
1.8: 0.28 0.00 0.00 0.04 0.05 0.00
2.0: 0.27 0.00 0.00 0.03 0.05 0.00
2.2: 0.27 0.00 0.00 0.03 0.05 0.00
2.4: 0.27 0.00 0.00 0.04 0.05 0.00
2.6: 0.30 0.01 0.00 0.04 0.05 0.00
2.8: 0.28 0.00 0.00 0.04 0.04 0.00
3.0: 0.27 0.00 0.00 0.04 0.04 0.00
3.2: 0.32 0.01 0.00 0.04 0.05 0.00
3.4: 0.30 0.00 0.00 0.04 0.04 0.00
3.6: 0.28 0.00 0.00 0.04 0.04 0.00
3.8: 0.31 0.00 0.00 0.04 0.04 0.00
4.0: 0.32 0.01 0.00 0.04 0.04 0.00
4.2: 0.33 0.01 0.00 0.04 0.05 0.00
4.4: 0.30 0.00 0.00 0.04 0.04 0.00
4.6: 0.32 0.01 0.00 0.04 0.04 0.00
4.8: 0.31 0.01 0.00 0.04 0.04 0.00
5.0: 0.32 0.01 0.00 0.04 0.04 0.00
5.2: 0.36 0.01 0.00 0.05 0.04 0.00
5.4: 0.31 0.01 0.00 0.04 0.04 0.00
5.6: 0.32 0.01 0.00 0.05 0.04 0.00
5.8: 0.33 0.01 0.00 0.05 0.04 0.00
6.0: 0.30 0.01 0.00 0.05 0.03 0.00
6.2: 0.32 0.01 0.00 0.05 0.04 0.00
6.4: 0.34 0.01 0.00 0.05 0.04 0.00
6.6: 0.34 0.01 0.00 0.05 0.04 0.00

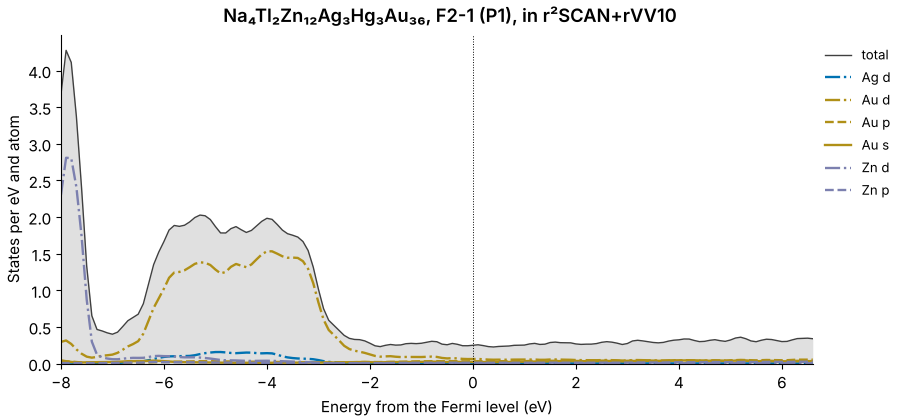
Density of states of F2-1, smeared by 0.1 eV. It is a metal. No bands along a path were calculated for this cell of 60 atoms.

F2-166, an ordering of polymorph F2, has 60 atoms in the cell that was calculated.
Its relaxation, from the learned potential's structure, with the volume in Å³/atom, the pressure in GPa, the largest force in eV/Å and the energy in meV/atom above the last step's:
16.771 +2.64 1.507 +67.75
16.765 +1.99 1.018 +31.75
16.807 +1.63 0.528 +10.42
16.920 +0.93 0.332 +3.39
17.097 +0.30 0.346 +1.34
17.097 +0.26 0.349 +1.34
17.116 +0.04 0.072 +0.03
17.120 +0.04 0.043 +0.01
17.126 +0.01 0.010 0.00
Relaxed:
P1; a 9.707, b 10.564, c 10.577, α 84.3, β 79.5, γ 74.8
Na 0.050 0.898 0.909
Na 0.444 0.592 0.598
Na 0.724 0.561 0.239
Na 0.112 0.256 0.931
Tl 0.614 0.758 0.428
Tl 0.553 0.393 0.408
Zn 0.718 0.046 0.723
Zn 0.948 0.604 0.621
Zn 0.553 0.882 0.888
Zn 0.782 0.436 0.785
Zn 0.386 0.715 0.053
Zn 0.614 0.271 0.948
Zn 0.222 0.547 0.215
Zn 0.442 0.106 0.114
Zn 0.049 0.382 0.382
Zn 0.276 0.940 0.284
Zn 0.885 0.212 0.551
Zn 0.118 0.768 0.454
Ag 0.383 0.227 0.574
Ag 0.945 0.089 0.097
Ag 0.648 0.194 0.198
Hg 0.888 0.730 0.075
Hg 0.282 0.419 0.761
Hg 0.216 0.064 0.742
Au 0.958 0.641 0.350
Au 0.719 0.014 0.988
Au 0.834 0.844 0.529
Au 0.837 0.807 0.809
Au 0.144 0.700 0.702
Au 0.520 0.954 0.641
Au 0.788 0.474 0.520
Au 0.547 0.848 0.150
Au 0.663 0.680 0.698
Au 0.671 0.638 0.978
Au 0.976 0.532 0.867
Au 0.356 0.787 0.806
Au 0.617 0.306 0.685
Au 0.379 0.677 0.316
Au 0.498 0.514 0.859
Au 0.508 0.469 0.138
Au 0.811 0.362 0.033
Au 0.193 0.620 0.969
Au 0.446 0.142 0.850
Au 0.215 0.505 0.488
Au 0.330 0.345 0.029
Au 0.335 0.304 0.305
Au 0.780 0.923 0.257
Au 0.024 0.453 0.135
Au 0.277 0.978 0.017
Au 0.051 0.340 0.655
Au 0.157 0.180 0.192
Au 0.169 0.139 0.471
Au 0.475 0.037 0.361
Au 0.858 0.284 0.300
Au 0.113 0.813 0.179
Au 0.887 0.174 0.823
Au 0.990 0.011 0.360
Au 0.003 0.973 0.643
Au 0.307 0.867 0.533
Au 0.686 0.114 0.474
Na has 9 Au at 2.87–3.23 Å; Tl has 8 or 10 Au at 2.93–3.23 Å; Zn has 8 or 9 Au at 2.61–2.97 Å; Ag has 8 or 9 Au at 2.85–3.12 Å; Hg has 9 or 10 Au at 2.80–3.19 Å; Au–Au contacts of 2.84–3.13 Å.
By those neighbours, the Na polyhedra share edges with one another and form chains; the Tl polyhedra share edges with one another and form isolated groups; the Zn polyhedra share edges and faces with one another and form sheets; the Ag polyhedra share faces with one another and form isolated groups; the Hg polyhedra share edges with one another and form isolated groups. All the bonds between cations and anions together form a three-dimensional network.

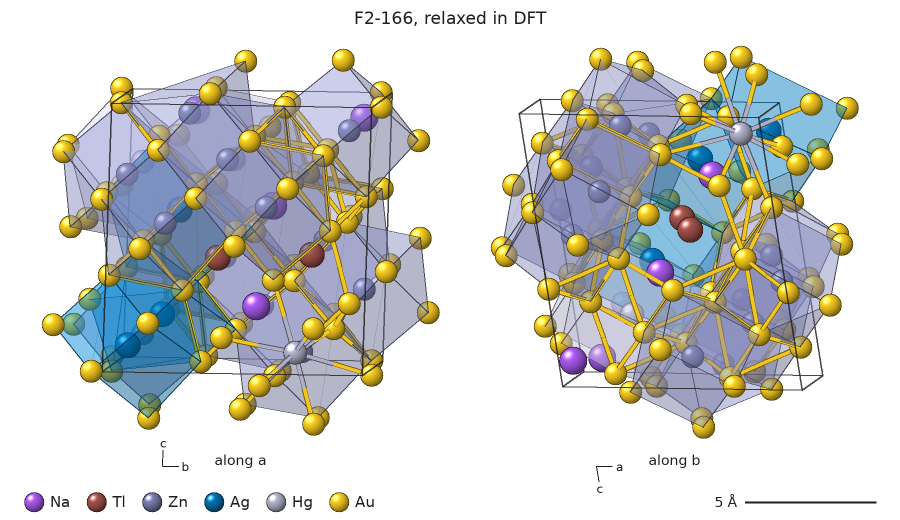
F2-166, relaxed in DFT, seen along a (left) and along b (right), with its conventional cell outlined. Polyhedra are drawn round Zn, Ag and Hg where four to nine neighbours enclose it, and the bonds of Na and Tl are left out.

Volume 17.13 Å³/atom. Energy +3.9 meV/atom above DFT's lowest, where the learned potential had +3.4 above its own lowest of these.
On the final k-mesh, 4×4×3, the largest force is 0.065 eV/Å.
It is a metal, with 0.252 states per eV and atom at the Fermi level, whose weight in the atoms' spheres is 39% Au d, 20% Au p, 14% Au s, 7% Zn p and 4% Zn s.
The relaxation and the bands in r²SCAN+rVV10 took 24394 s on 16 CPU cores (AMD EPYC), not counting earlier runs of it.
The density of states per eV and atom, smeared by 0.1 eV, against the energy in eV from the Fermi level. An orbital's share counts only what lies in the atoms' spheres. Energies with no states are left out. Columns: total, Au p, Au d, Zn d, Hg d, Ag d.
-8.0: 3.52 0.02 0.29 2.24 0.47 0.01
-7.8: 4.26 0.03 0.28 2.84 0.65 0.01
-7.6: 2.52 0.02 0.14 1.81 0.28 0.01
-7.4: 0.69 0.01 0.08 0.33 0.08 0.00
-7.2: 0.41 0.01 0.10 0.08 0.02 0.00
-7.0: 0.42 0.01 0.13 0.06 0.02 0.01
-6.8: 0.51 0.01 0.18 0.07 0.01 0.01
-6.6: 0.63 0.01 0.27 0.08 0.01 0.02
-6.4: 0.87 0.01 0.43 0.08 0.01 0.04
-6.2: 1.31 0.02 0.73 0.10 0.02 0.07
-6.0: 1.64 0.02 1.00 0.10 0.02 0.09
-5.8: 1.85 0.03 1.22 0.10 0.02 0.09
-5.6: 1.88 0.03 1.28 0.08 0.02 0.10
-5.4: 1.95 0.03 1.34 0.08 0.02 0.11
-5.2: 2.00 0.03 1.38 0.08 0.02 0.13
-5.0: 1.88 0.03 1.30 0.06 0.02 0.15
-4.8: 1.81 0.03 1.27 0.04 0.01 0.15
-4.6: 1.91 0.03 1.39 0.04 0.01 0.15
-4.4: 1.80 0.03 1.32 0.04 0.01 0.15
-4.2: 1.83 0.03 1.38 0.04 0.01 0.14
-4.0: 1.95 0.03 1.50 0.04 0.01 0.13
-3.8: 1.85 0.02 1.46 0.04 0.01 0.11
-3.6: 1.80 0.02 1.46 0.03 0.01 0.09
-3.4: 1.78 0.02 1.46 0.03 0.01 0.09
-3.2: 1.63 0.02 1.36 0.02 0.01 0.08
-3.0: 1.07 0.01 0.88 0.01 0.01 0.05
-2.8: 0.55 0.01 0.42 0.00 0.00 0.02
-2.6: 0.45 0.01 0.32 0.00 0.00 0.01
-2.4: 0.37 0.02 0.21 0.00 0.00 0.01
-2.2: 0.33 0.02 0.17 0.00 0.00 0.01
-2.0: 0.28 0.02 0.13 0.00 0.00 0.01
-1.8: 0.23 0.02 0.10 0.00 0.00 0.01
-1.6: 0.26 0.02 0.10 0.00 0.00 0.01
-1.4: 0.26 0.03 0.09 0.00 0.00 0.01
-1.2: 0.27 0.03 0.09 0.00 0.00 0.00
-1.0: 0.26 0.03 0.08 0.00 0.00 0.00
-0.8: 0.30 0.03 0.10 0.00 0.00 0.01
-0.6: 0.28 0.03 0.08 0.00 0.00 0.00
-0.4: 0.28 0.03 0.08 0.00 0.00 0.00
-0.2: 0.25 0.03 0.07 0.00 0.00 0.00
0.0: 0.25 0.03 0.06 0.00 0.00 0.00
0.2: 0.24 0.03 0.06 0.00 0.00 0.00
0.4: 0.22 0.03 0.05 0.00 0.00 0.00
0.6: 0.26 0.04 0.06 0.00 0.00 0.00
0.8: 0.24 0.03 0.05 0.00 0.00 0.00
1.0: 0.25 0.03 0.05 0.00 0.00 0.00
1.2: 0.27 0.04 0.06 0.00 0.00 0.00
1.4: 0.27 0.04 0.05 0.00 0.00 0.00
1.6: 0.28 0.04 0.05 0.00 0.00 0.00
1.8: 0.30 0.04 0.06 0.01 0.00 0.00
2.0: 0.26 0.03 0.05 0.00 0.00 0.00
2.2: 0.26 0.03 0.05 0.00 0.00 0.00
2.4: 0.29 0.04 0.05 0.00 0.00 0.00
2.6: 0.30 0.04 0.05 0.01 0.00 0.00
2.8: 0.27 0.04 0.04 0.00 0.00 0.00
3.0: 0.28 0.04 0.04 0.00 0.00 0.00
3.2: 0.30 0.04 0.05 0.00 0.00 0.00
3.4: 0.30 0.04 0.04 0.00 0.00 0.00
3.6: 0.29 0.04 0.04 0.00 0.00 0.00
3.8: 0.30 0.04 0.04 0.00 0.00 0.00
4.0: 0.33 0.04 0.05 0.01 0.00 0.00
4.2: 0.32 0.04 0.04 0.01 0.00 0.00
4.4: 0.30 0.04 0.04 0.00 0.00 0.00
4.6: 0.33 0.04 0.04 0.01 0.00 0.00
4.8: 0.32 0.04 0.04 0.01 0.00 0.00
5.0: 0.34 0.05 0.04 0.01 0.00 0.00
5.2: 0.34 0.05 0.04 0.01 0.00 0.00
5.4: 0.31 0.04 0.04 0.01 0.00 0.00
5.6: 0.32 0.05 0.04 0.01 0.00 0.00
5.8: 0.32 0.05 0.04 0.01 0.00 0.00
6.0: 0.31 0.05 0.03 0.01 0.00 0.00
6.2: 0.33 0.05 0.04 0.01 0.00 0.00
6.4: 0.33 0.05 0.04 0.01 0.00 0.00
6.6: 0.35 0.06 0.04 0.01 0.00 0.00

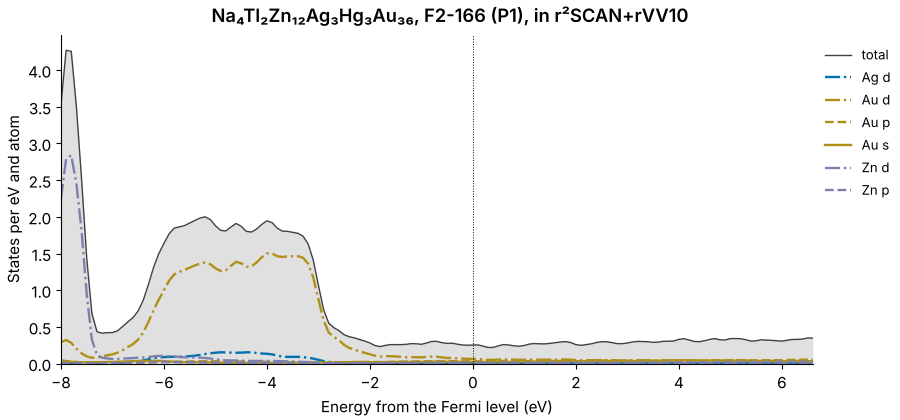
Density of states of F2-166, smeared by 0.1 eV. It is a metal. No bands along a path were calculated for this cell of 60 atoms.
